# Thermal conductivity of the lattice: MnSnN6O18, polymorph S1

The DFT runs are in VASP (r²SCAN+rVV10).

The nominal charges in MnSnN6O18 are Mn +4, Sn +2, N +5 and O -2.

The phonons here are calculated in the learned interatomic potential that was used for the structure search.

Phonons carry heat in two ways. Each mode travels as a particle until it is scattered, which gives κ = Σ c·v·v·τ/V from its heat capacity c, group velocity v and lifetime τ. Where branches lie closer together than their widths, heat also passes between them like a wave. That second part, the coherence, comes from the terms of the Green–Kubo formula that join two different branches at one wave vector, each weighted by a Lorentzian of their difference in frequency with the sum of their widths. It is negligible in simple crystals, but its share grows with temperature, and it can dominate in large or soft cells. Both need the modes' widths, and so the cubic part of the energy.

## Polymorph S1

The structure (26 atoms in the primitive cell) is at rest in the potential, and its harmonic constants come from a supercell of 3588 atoms.

### How anharmonic it is

Six supercells were drawn at each temperature from the harmonic phonons' own distribution of displacements, with zero-point motion and without modes under 0.3 THz. The measure is the rms of the force that the harmonic constants miss, over the rms of the whole force. The test's supercell is smaller than the phonons', and has harmonic constants of its own. Perturbation theory is taken here to be rough where that passes 0.4.

| T (K) | All atoms | N | O | Mn | Sn |
| --- | --- | --- | --- | --- | --- |
| 100 | 0.229 | 0.206 | 0.251 | 0.223 | 0.200 |
| 300 | 0.333 | 0.263 | 0.389 | 0.307 | 0.242 |
| 600 | 0.479 | 0.345 | 0.556 | 0.451 | 0.305 |

### Third-order force constants

Each atom of the primitive cell was moved by ±0.03 Å along each axis, together with each atom within 5.01 Å of it, in a supercell of 156 atoms. That took 43,704 supercells. From the force F on a third atom, Φ = −[F(+,+) − F(+,−) − F(−,+) + F(−,−)]/(4h²), where h is the step. The constants were kept for the 26,990 ordered sets of three atoms, the first in the primitive cell, that all lie within that range of one another. They should not depend on the order of the three, and averaging over the orders changed them by 0.25%. They should also sum to zero over any one atom, since moving the whole crystal costs nothing. The cut-off breaks that rule slightly, and restoring it changed them by 0.33%.

### Widths

A mode decays into two others, or merges with one, at a rate given by the golden rule, and its width is that rate over 2π. The sum runs over a mesh of 288 wave vectors, of which 58 are distinct, with tetrahedra for the conservation of energy. Natural isotopes add a width that doesn't depend on temperature. Widths here are full widths in THz, and a lifetime is τ = 1/(2π × width). These are the optical modes at Γ. The rule fails for a mode that is wider than its frequency, and overstates the isotopes' width in a flat branch. Modes within 0.005 THz, as those are that symmetry makes equal, share their mean width. No separate long-range electric term is added to the phonons, so the splitting of longitudinal from transverse optical modes is missing at Γ and rough near it.

| Mode | THz | Width at 100 K | 300 K | 600 K | From isotopes | Lifetime at 300 K (ps) |
| --- | --- | --- | --- | --- | --- | --- |
| 4 | 1.94 | 0.0244 | 0.0928 | 0.1904 | 0.0000 | 1.71 |
| 5 | 1.94 | 0.0244 | 0.0928 | 0.1904 | 0.0000 | 1.71 |
| 6 | 2.20 | 0.0235 | 0.0891 | 0.1831 | 0.0001 | 1.78 |
| 7 | 2.23 | 0.0204 | 0.0748 | 0.1529 | 0.0001 | 2.13 |
| 8 | 2.23 | 0.0204 | 0.0748 | 0.1529 | 0.0001 | 2.13 |
| 9 | 2.67 | 0.0203 | 0.0774 | 0.1591 | 0.0004 | 2.04 |
| 10 | 3.18 | 0.0273 | 0.0995 | 0.2041 | 0.0001 | 1.60 |
| 11 | 3.29 | 0.0218 | 0.0769 | 0.1570 | 0.0001 | 2.07 |
| 12 | 3.30 | 0.0222 | 0.0788 | 0.1615 | 0.0001 | 2.02 |
| 13 | 3.50 | 0.0357 | 0.1247 | 0.2541 | 0.0001 | 1.28 |
| 14 | 3.51 | 0.0334 | 0.1155 | 0.2350 | 0.0000 | 1.38 |
| 15 | 3.54 | 0.0366 | 0.1263 | 0.2571 | 0.0001 | 1.26 |
| 16 | 4.00 | 0.0390 | 0.1511 | 0.3137 | 0.0002 | 1.05 |
| 17 | 4.06 | 0.0402 | 0.1329 | 0.2694 | 0.0002 | 1.20 |
| 18 | 4.06 | 0.0402 | 0.1329 | 0.2694 | 0.0002 | 1.20 |
| 19 | 4.60 | 0.0609 | 0.1870 | 0.3761 | 0.0003 | 0.849 |
| 20 | 4.86 | 0.0558 | 0.1769 | 0.3584 | 0.0001 | 0.899 |
| 21 | 4.86 | 0.0558 | 0.1769 | 0.3584 | 0.0001 | 0.899 |
| 22 | 4.93 | 0.0310 | 0.0984 | 0.1990 | 0.0001 | 1.62 |
| 23 | 5.14 | 0.0757 | 0.2337 | 0.4708 | 0.0004 | 0.680 |
| 24 | 5.14 | 0.0757 | 0.2337 | 0.4708 | 0.0004 | 0.680 |
| 25 | 5.90 | 0.0698 | 0.2179 | 0.4411 | 0.0012 | 0.726 |
| 26 | 5.90 | 0.0698 | 0.2179 | 0.4411 | 0.0012 | 0.726 |
| 27 | 6.15 | 0.0758 | 0.2441 | 0.4961 | 0.0008 | 0.650 |
| 28 | 6.15 | 0.0758 | 0.2441 | 0.4961 | 0.0008 | 0.650 |
| 29 | 6.18 | 0.0755 | 0.2282 | 0.4596 | 0.0003 | 0.697 |
| 30 | 6.69 | 0.0696 | 0.2121 | 0.4281 | 0.0001 | 0.750 |
| 31 | 6.83 | 0.0900 | 0.2622 | 0.5250 | 0.0009 | 0.605 |
| 32 | 6.83 | 0.0892 | 0.2571 | 0.5144 | 0.0008 | 0.617 |
| 33 | 7.84 | 0.1210 | 0.3279 | 0.6580 | 0.0005 | 0.485 |
| 34 | 8.40 | 0.0842 | 0.2271 | 0.4547 | 0.0019 | 0.695 |
| 35 | 8.40 | 0.0842 | 0.2271 | 0.4547 | 0.0019 | 0.695 |
| 36 | 8.57 | 0.1050 | 0.2689 | 0.5334 | 0.0012 | 0.589 |
| 37 | 10.34 | 0.1887 | 0.5579 | 1.2034 | 0.0042 | 0.283 |
| 38 | 10.34 | 0.1887 | 0.5579 | 1.2034 | 0.0042 | 0.283 |
| 39 | 11.21 | 0.0846 | 0.1873 | 0.3620 | 0.0057 | 0.825 |
| 40 | 11.47 | 0.0865 | 0.2742 | 0.6142 | 0.0080 | 0.564 |
| 41 | 11.83 | 0.0695 | 0.3354 | 0.8129 | 0.0212 | 0.446 |
| 42 | 11.83 | 0.0695 | 0.3354 | 0.8129 | 0.0212 | 0.446 |
| 43 | 20.94 | 0.0227 | 0.0612 | 0.1315 | 0.0615 | 1.30 |
| 44 | 21.11 | 0.0041 | 0.0225 | 0.0509 | 0.0052 | 5.75 |
| 45 | 21.11 | 0.0041 | 0.0225 | 0.0509 | 0.0052 | 5.75 |
| 46 | 21.22 | 0.0017 | 0.0113 | 0.0268 | 0.0922 | 1.54 |
| 47 | 21.42 | 0.0491 | 0.0778 | 0.1411 | 0.0711 | 1.07 |
| 48 | 21.42 | 0.0491 | 0.0778 | 0.1411 | 0.0711 | 1.07 |
| 49 | 22.08 | 0.1216 | 0.1845 | 0.3264 | 0.0332 | 0.731 |
| 50 | 22.08 | 0.1216 | 0.1845 | 0.3264 | 0.0332 | 0.731 |
| 51 | 22.16 | 1.0263 | 1.4487 | 2.4812 | 0.0691 | 0.105 |
| 52 | 22.55 | 0.0034 | 0.0111 | 0.0234 | 0.0143 | 6.27 |
| 53 | 22.55 | 0.0034 | 0.0111 | 0.0234 | 0.0143 | 6.27 |
| 54 | 22.57 | 0.0037 | 0.0120 | 0.0254 | 0.0747 | 1.83 |
| 55 | 24.18 | 0.0094 | 0.0325 | 0.0998 | 0.0538 | 1.84 |
| 56 | 24.22 | 0.0113 | 0.0331 | 0.0975 | 0.0697 | 1.55 |
| 57 | 24.26 | 0.0125 | 0.0376 | 0.0998 | 0.1233 | 0.990 |
| 58 | 24.26 | 0.0125 | 0.0376 | 0.0998 | 0.1233 | 0.990 |
| 59 | 24.29 | 0.0119 | 0.0342 | 0.0935 | 0.1106 | 1.10 |
| 60 | 24.29 | 0.0119 | 0.0342 | 0.0935 | 0.1106 | 1.10 |
| 61 | 29.63 | 0.0625 | 0.0899 | 0.1525 | 0.0075 | 1.63 |
| 62 | 29.64 | 0.0277 | 0.0423 | 0.0746 | 0.0091 | 3.10 |
| 63 | 29.81 | 0.0875 | 0.1308 | 0.2281 | 0.0052 | 1.17 |
| 64 | 30.14 | 0.0645 | 0.1017 | 0.1830 | 0.0026 | 1.52 |
| 65 | 30.15 | 0.0490 | 0.0866 | 0.1662 | 0.0044 | 1.75 |
| 66 | 31.35 | 0.0166 | 0.0433 | 0.0891 | 0.0000 | 3.67 |
| 67 | 37.95 | 0.0374 | 0.0717 | 0.1354 | 0.0259 | 1.63 |
| 68 | 38.10 | 0.0334 | 0.0594 | 0.1139 | 0.0765 | 1.17 |
| 69 | 38.11 | 0.0292 | 0.0561 | 0.1121 | 0.0537 | 1.45 |
| 70 | 38.55 | 0.0299 | 0.0459 | 0.0790 | 0.0148 | 2.62 |
| 71 | 38.56 | 0.0204 | 0.0329 | 0.0573 | 0.0523 | 1.87 |
| 72 | 40.71 | 0.1476 | 0.2066 | 0.3360 | 0.0000 | 0.771 |
| 73 | 48.11 | 0.0127 | 0.0197 | 0.0328 | 0.0519 | 2.22 |
| 74 | 48.17 | 0.0285 | 0.0415 | 0.0672 | 0.1460 | 0.849 |
| 75 | 48.17 | 0.0285 | 0.0415 | 0.0672 | 0.1460 | 0.849 |
| 76 | 48.62 | 0.6077 | 0.6408 | 0.8299 | 0.0231 | 0.240 |
| 77 | 48.62 | 0.6077 | 0.6408 | 0.8299 | 0.0231 | 0.240 |
| 78 | 49.78 | 0.0514 | 0.0774 | 0.1259 | 0.0000 | 2.06 |

Over the whole mesh at 300 K, with the branches numbered by frequency and the means weighted by heat capacity:

| Branch | Mean THz | Heat capacity (kJ/(m³ K)) | Mean speed (km/s) | Mean width (THz) | Particle conductivity (mW/(m K)) |
| --- | --- | --- | --- | --- | --- |
| 1 | 1.36 | 46.0 | 1.212 | 0.0526 | 120.8 |
| 2 | 1.52 | 45.9 | 1.358 | 0.0468 | 191.9 |
| 3 | 1.82 | 45.8 | 0.978 | 0.0617 | 127.4 |
| 4 | 2.02 | 45.9 | 0.611 | 0.0737 | 16.2 |
| 5 | 2.16 | 45.9 | 0.647 | 0.0726 | 17.2 |
| 6 | 2.32 | 45.8 | 0.542 | 0.0756 | 11.7 |
| 7 | 2.51 | 45.7 | 0.556 | 0.0875 | 10.7 |
| 8 | 2.66 | 45.6 | 0.535 | 0.0929 | 9.1 |
| 9 | 2.78 | 45.6 | 0.504 | 0.0909 | 8.3 |
| 10 | 3.06 | 45.4 | 0.532 | 0.1003 | 8.1 |
| 11 | 3.20 | 45.3 | 0.414 | 0.1073 | 4.8 |
| 12 | 3.33 | 45.2 | 0.385 | 0.1059 | 4.0 |
| 13 | 3.43 | 45.2 | 0.365 | 0.1207 | 3.4 |
| 14 | 3.67 | 45.0 | 0.377 | 0.1272 | 3.6 |
| 15 | 3.81 | 44.9 | 0.489 | 0.1379 | 5.0 |
| 16 | 4.00 | 44.8 | 0.527 | 0.1471 | 5.4 |
| 17 | 4.14 | 44.7 | 0.447 | 0.1438 | 3.8 |
| 18 | 4.24 | 44.6 | 0.480 | 0.1366 | 4.8 |
| 19 | 4.46 | 44.4 | 0.326 | 0.1725 | 1.8 |
| 20 | 4.59 | 44.3 | 0.423 | 0.2013 | 2.5 |
| 21 | 4.75 | 44.2 | 0.501 | 0.1981 | 3.6 |
| 22 | 4.96 | 44.0 | 0.345 | 0.1806 | 2.0 |
| 23 | 5.08 | 43.8 | 0.368 | 0.1632 | 2.4 |
| 24 | 5.20 | 43.7 | 0.325 | 0.1554 | 1.9 |
| 25 | 5.76 | 43.2 | 0.268 | 0.2064 | 0.9 |
| 26 | 5.84 | 43.1 | 0.304 | 0.2189 | 1.2 |
| 27 | 5.95 | 43.0 | 0.379 | 0.2165 | 1.8 |
| 28 | 6.23 | 42.7 | 0.508 | 0.2238 | 3.0 |
| 29 | 6.40 | 42.5 | 0.495 | 0.2397 | 2.8 |
| 30 | 6.59 | 42.3 | 0.218 | 0.2487 | 0.5 |
| 31 | 6.77 | 42.0 | 0.352 | 0.3022 | 1.1 |
| 32 | 7.00 | 41.8 | 0.594 | 0.2918 | 3.0 |
| 33 | 7.92 | 40.6 | 0.578 | 0.3284 | 2.8 |
| 34 | 8.38 | 40.0 | 0.311 | 0.2579 | 1.1 |
| 35 | 8.53 | 39.7 | 0.277 | 0.2842 | 0.7 |
| 36 | 8.83 | 39.3 | 0.506 | 0.3112 | 2.2 |
| 37 | 10.33 | 37.1 | 0.219 | 0.5278 | 0.2 |
| 38 | 10.42 | 36.9 | 0.214 | 0.4907 | 0.2 |
| 39 | 11.15 | 35.8 | 0.157 | 0.2281 | 0.3 |
| 40 | 11.64 | 35.0 | 0.423 | 0.3102 | 1.8 |
| 41 | 11.84 | 34.6 | 0.259 | 0.2795 | 0.5 |
| 42 | 11.95 | 34.4 | 0.265 | 0.1768 | 1.2 |
| 43 | 20.95 | 19.6 | 0.040 | 0.1010 | 0.0 |
| 44 | 21.13 | 19.3 | 0.043 | 0.1419 | 0.0 |
| 45 | 21.15 | 19.3 | 0.059 | 0.1088 | 0.0 |
| 46 | 21.21 | 19.2 | 0.033 | 0.0908 | 0.0 |
| 47 | 21.43 | 18.9 | 0.049 | 0.1846 | 0.0 |
| 48 | 21.45 | 18.8 | 0.056 | 0.1760 | 0.0 |
| 49 | 22.06 | 18.0 | 0.055 | 0.2940 | 0.0 |
| 50 | 22.11 | 17.9 | 0.057 | 0.4012 | 0.0 |
| 51 | 22.17 | 17.8 | 0.044 | 0.9040 | 0.0 |
| 52 | 22.54 | 17.3 | 0.028 | 0.1807 | 0.0 |
| 53 | 22.56 | 17.2 | 0.036 | 0.1745 | 0.0 |
| 54 | 22.59 | 17.2 | 0.030 | 0.2890 | 0.0 |
| 55 | 24.18 | 15.1 | 0.050 | 0.0838 | 0.0 |
| 56 | 24.23 | 15.0 | 0.041 | 0.0918 | 0.0 |
| 57 | 24.26 | 15.0 | 0.035 | 0.1663 | 0.0 |
| 58 | 24.28 | 15.0 | 0.056 | 0.1166 | 0.0 |
| 59 | 24.30 | 15.0 | 0.060 | 0.0986 | 0.0 |
| 60 | 24.32 | 14.9 | 0.085 | 0.0862 | 0.1 |
| 61 | 29.50 | 9.4 | 0.300 | 0.1031 | 0.5 |
| 62 | 29.72 | 9.2 | 0.478 | 0.0900 | 1.5 |
| 63 | 30.00 | 8.9 | 0.335 | 0.1771 | 0.4 |
| 64 | 30.27 | 8.7 | 0.410 | 0.0631 | 1.8 |
| 65 | 30.52 | 8.5 | 0.641 | 0.0480 | 5.8 |
| 66 | 31.17 | 8.0 | 0.306 | 0.0503 | 1.0 |
| 67 | 37.88 | 4.0 | 0.361 | 0.0803 | 0.4 |
| 68 | 38.11 | 3.9 | 0.375 | 0.0939 | 0.5 |
| 69 | 38.38 | 3.8 | 0.380 | 0.0797 | 0.5 |
| 70 | 38.66 | 3.7 | 0.438 | 0.0651 | 0.9 |
| 71 | 39.45 | 3.4 | 1.391 | 0.0464 | 17.2 |
| 72 | 40.19 | 3.1 | 0.983 | 0.0972 | 2.3 |
| 73 | 48.08 | 1.3 | 0.230 | 0.0905 | 0.0 |
| 74 | 48.17 | 1.2 | 0.184 | 0.1480 | 0.0 |
| 75 | 48.39 | 1.2 | 0.375 | 0.3783 | 0.1 |
| 76 | 48.59 | 1.2 | 0.576 | 0.4829 | 0.3 |
| 77 | 48.91 | 1.1 | 1.066 | 0.1818 | 2.2 |
| 78 | 49.27 | 1.1 | 0.956 | 0.0572 | 1.4 |

The heat capacity comes to 2.19 MJ/(m³ K), and the last column to 0.633 W/(m K). The mean mode moves at 0.41 km/s and has a width of 0.18 THz, against a mean spacing between branches of 49.76/78 = 0.64 THz. Weighted by the particle conductivity, the median speed is 1.84 km/s, the median lifetime 4.0 ps and the median mean free path 7.0 nm.

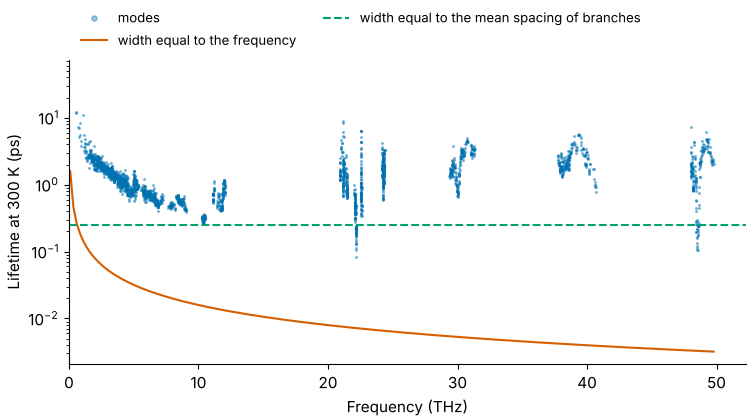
The lifetimes at 300 K of 2,500 modes of S1, picked at random from the mesh's distinct wave vectors. Modes below the dashed line overlap their neighbours, as do some above it where branches crowd. Below the solid line a mode would hardly oscillate, and none of those drawn lies there.

### The conductivity

Conductivities are in W/(m K). x, y and z are the Cartesian axes in which the conventional cell's unit vectors are a = (1.000, 0.000, 0.000), b = (−0.500, 0.866, 0.000), c = (0.000, 0.000, 1.000).

| T (K) | xx | yy | zz | yz | xz | xy | Mean as particles | Mean between branches | Mean in total | Width ÷ frequency, capped at 100%, mean by heat capacity |
| --- | --- | --- | --- | --- | --- | --- | --- | --- | --- | --- |
| 50 | 5.129 | 5.129 | 5.813 | 0.000 | 0.000 | 0.000 | 5.332 | 0.024 | 5.357 | 0.4% |
| 100 | 1.961 | 1.961 | 2.333 | 0.000 | 0.000 | 0.000 | 1.994 | 0.091 | 2.085 | 1.1% |
| 150 | 1.310 | 1.310 | 1.541 | 0.000 | 0.000 | 0.000 | 1.245 | 0.143 | 1.387 | 1.7% |
| 200 | 1.046 | 1.046 | 1.199 | 0.000 | 0.000 | 0.000 | 0.916 | 0.181 | 1.097 | 2.2% |
| 300 | 0.849 | 0.849 | 0.918 | 0.000 | 0.000 | 0.000 | 0.633 | 0.239 | 0.872 | 3.0% |
| 400 | 0.798 | 0.798 | 0.826 | 0.000 | 0.000 | 0.000 | 0.524 | 0.284 | 0.807 | 3.6% |
| 500 | 0.788 | 0.788 | 0.791 | 0.000 | 0.000 | 0.000 | 0.467 | 0.321 | 0.789 | 4.3% |
| 600 | 0.788 | 0.788 | 0.770 | 0.000 | 0.000 | 0.000 | 0.429 | 0.353 | 0.782 | 4.9% |
| 750 | 0.792 | 0.792 | 0.745 | 0.000 | 0.000 | 0.000 | 0.383 | 0.393 | 0.776 | 5.8% |
| 900 | 0.796 | 0.796 | 0.719 | 0.000 | 0.000 | 0.000 | 0.345 | 0.425 | 0.771 | 6.8% |

At 300 K the principal values are 0.849, 0.849 and 0.918, and the terms between branches give 27% of the mean. From 300 to 600 K the mean goes as T to the power −0.16, where particles with a classical heat capacity would give −1. The value at 50 K hangs on few modes, and is the least sure.

With the heat capacity C, the mean conductivity gives the diffusivity κ/C, which sets how fast a change of temperature spreads, and the effusivity √(κC), which sets how much heat a surface takes up.

| T (K) | κ (W/(m K)) | C (MJ/(m³ K)) | Diffusivity (mm²/s) | Effusivity (W √s/(m² K)) |
| --- | --- | --- | --- | --- |
| 100 | 2.09 | 1.16 | 1.79 | 1560 |
| 300 | 0.872 | 2.19 | 0.399 | 1380 |
| 600 | 0.782 | 2.94 | 0.266 | 1520 |

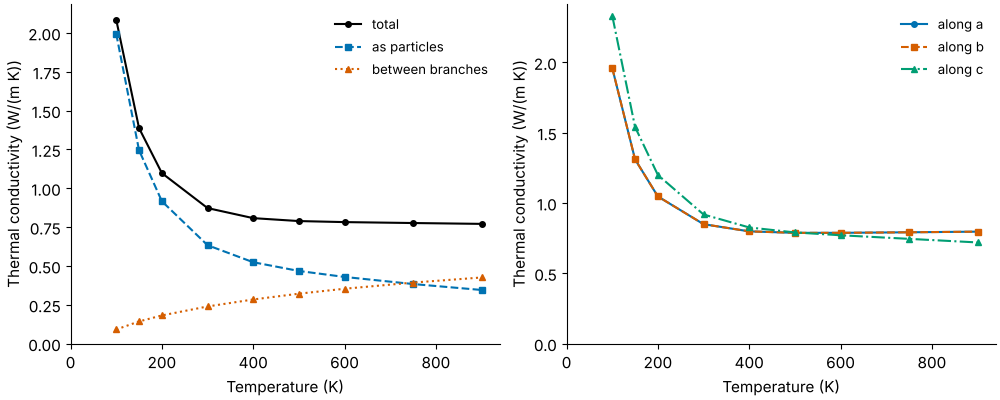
The lattice's thermal conductivity of S1, from the first run (on a mesh, with Lorentzian lines), as the mean over directions with its two parts (left), and in total along the conventional cell's axes (right).

### Which phonons carry it

| Frequency (THz) | Particle conductivity at 300 K (mW/(m K)) |
| --- | --- |
| 0.00 to 2.49 | 492.1 |
| 2.49 to 4.98 | 73.7 |
| 4.98 to 7.47 | 19.2 |
| 7.47 to 9.96 | 6.8 |
| 9.96 to 12.45 | 4.2 |
| 12.45 to 14.93 | 0.0 |
| 14.93 to 17.42 | 0.0 |
| 17.42 to 19.91 | 0.0 |
| 19.91 to 22.40 | 0.2 |
| 22.40 to 24.89 | 0.3 |
| 24.89 to 27.38 | 0.0 |
| 27.38 to 29.87 | 2.0 |
| 29.87 to 32.36 | 9.0 |
| 32.36 to 34.85 | 0.0 |
| 34.85 to 37.34 | 0.0 |
| 37.34 to 39.82 | 18.6 |
| 39.82 to 42.31 | 3.2 |
| 42.31 to 44.80 | 0.0 |
| 44.80 to 47.29 | 0.0 |
| 47.29 to 49.78 | 4.0 |

| Mean free path up to (nm) | Share of the particle conductivity |
| --- | --- |
| 0.24 | 1.0% |
| 0.48 | 5.2% |
| 0.96 | 13.5% |
| 1.9 | 23.6% |
| 3.9 | 34.9% |
| 7.7 | 50.6% |
| 15 | 71.1% |
| 31 | 84.6% |

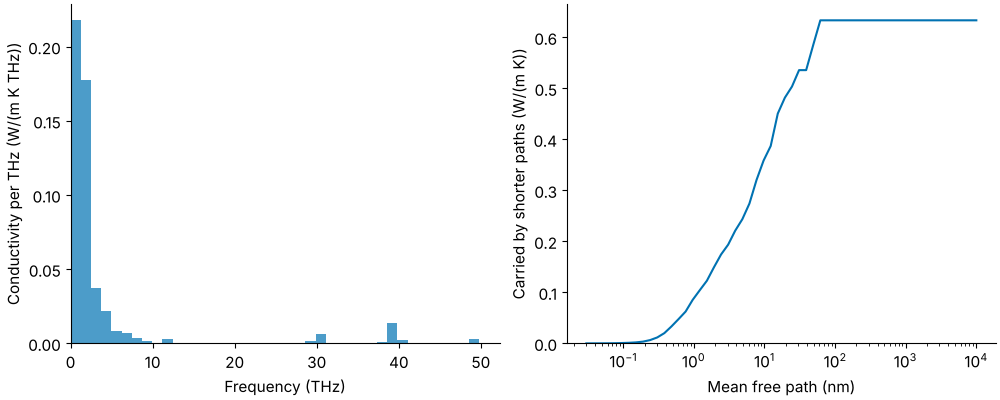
Which phonons of S1 carry the particle part of the conductivity at 300 K, by frequency (left) and accumulated over mean free path (right). Half of it comes from under 1.3 THz, and half from paths shorter than 7.0 nm.

Walls a distance L apart add a rate of about v/L to each mode. This is the mean conductivity with them, taking the terms between branches as unchanged, beside that of an isotopically pure crystal.

| T (K) | Large crystal | L = 10 nm | L = 30 nm | L = 100 nm | L = 1,000 nm | No isotopes |
| --- | --- | --- | --- | --- | --- | --- |
| 100 | 2.09 | 0.729 | 1.11 | 1.53 | 1.99 | 2.09 |
| 300 | 0.872 | 0.601 | 0.715 | 0.804 | 0.864 | 0.881 |
| 600 | 0.782 | 0.649 | 0.716 | 0.757 | 0.779 | 0.803 |

### Convergence

At 300 K, as means over directions in W/(m K):

| Run | Wave vectors | Range of the constants (Å) | As particles | Between branches | Total |
| --- | --- | --- | --- | --- | --- |
| Main | 288 | 5.01 | 0.633 | 0.239 | 0.872 |
| Coarser mesh | 96 | 5.01 | 0.535 | 0.243 | 0.778 |
| Coarser mesh and shorter range | 96 | 4.11 | 0.524 | 0.250 | 0.773 |

The bar below also uses the test against r²SCAN+rVV10 that was made for the thermal expansion, in which the potential's harmonic forces were 0.99 times DFT's, and its anharmonic ones 0.94 times.

The runs' differences give an error bar on the mean at 300 K. Where the finer mesh gives more, what a mesh misses is taken to go as its spacing. The particle part goes as the harmonic constants to the power 3.5, over the square of the cubic ones, and the coherence roughly as the root of the harmonic ones. Scaling each set to match DFT's forces gives the last two rows.

| Source | Arithmetic | Change (W/(m K)) |
| --- | --- | --- |
| Mesh, carried on to an endless one | (0.872 − 0.778)/(∛(288/96) − 1) | 0.213 |
| Range of the constants | 0.773 − 0.778 | −0.005 |
| The potential against DFT, in the particle part | 0.633 × (0.94²/0.99^3.5 − 1) | −0.054 |
| The potential against DFT, in the coherence | 0.239 × (1/√0.99 − 1) | 0.001 |

The root of the sum of their squares is 0.220 W/(m K).

A finite mesh misses the longest sound waves, and relaxation times treat collisions that keep the crystal momentum as if they resisted the flow. Both tend to make the value too low, and leaving out four-phonon scattering and defects makes it too high.

## The polymorph's values

At 300 K the mean is 0.87 ± 0.22 W/(m K). That bar is the mean's alone, and covers the mesh and the range of the third-order constants, and the potential's difference from DFT. It doesn't cover the harmonic supercell's size, four-phonon scattering, the shift of frequencies with temperature or defects, which may matter more.

At 300 K S1 conducts 0.849, 0.849 and 0.918 W/(m K) along its conventional axes a, b and c. Half of its particle part comes from mean free paths under 7.0 nm, and grains of 30 nm would bring the mean down to 0.715 W/(m K).

In S1 a coarser mesh changes the value at 300 K by −11%, so it isn't converged to better than that. The potential has no spins, so magnetic order, its heat capacity and its coupling to the lattice are left out. In S1 48% of the rms force at 600 K isn't harmonic, so its values at that temperature and above are rough. No separate long-range electric term is added to the phonons, so the splitting of longitudinal from transverse optical modes is missing at Γ and rough near it. The values are for a perfect crystal, and assume that the phase survives at each temperature.


